# The orderings of LiInAgAuI6 on framework F1

The nominal charges in LiInAgAuI6 are Li +1, In +3, Ag +1, Au +1 and I -1. This lists ways in which its elements can be arranged on one framework, each relaxed, atoms and cell together. These energies come from a learned interatomic potential, not from DFT, and are for static structures at zero pressure.

Framework F1 was taken from state S1. In its cell of 40 atoms, Li, Ag and Au share sites, which gives 34650 arrangements. With the shared sites taken as alike it has space group C2, and 2 symmetry operations map the cell on itself. 2120 distinct ones were relaxed. A lattice cluster expansion proposed most of them, by importance sampling, but every energy is the potential's own. In 1230 the atoms left the framework as they relaxed.

The mean cell, in Å and degrees: a 7.617, b 11.656, c 17.040, α 83.9, β 82.5, γ 103.1
Its other atoms, in fractional coordinates:
In 0.038 0.975 0.086
In 0.376 0.635 0.762
In 0.537 0.477 0.086
In 0.877 0.136 0.762
I 0.802 0.594 0.962
I 0.823 0.746 0.392
I 0.174 0.935 0.569
I 0.133 0.766 0.123
I 0.696 0.938 0.048
I 0.634 0.752 0.636
I 0.298 0.567 0.458
I 0.358 0.765 0.885
I 0.521 0.601 0.212
I 0.973 0.929 0.800
I 0.491 0.938 0.280
I 0.032 0.599 0.726
I 0.303 0.092 0.962
I 0.318 0.248 0.388
I 0.685 0.435 0.565
I 0.634 0.269 0.123
I 0.194 0.438 0.048
I 0.129 0.254 0.634
I 0.805 0.065 0.455
I 0.858 0.265 0.885
I 0.027 0.098 0.213
I 0.472 0.427 0.799
I 0.984 0.432 0.282
I 0.533 0.097 0.724
The shared sites:
1 0.706 0.805 0.923
2 0.540 0.974 0.590
3 0.915 0.517 0.424
4 0.881 0.645 0.255
5 0.241 0.758 0.504
6 0.155 0.846 0.333
7 0.206 0.304 0.924
8 0.046 0.478 0.594
9 0.418 0.018 0.432
10 0.382 0.144 0.258
11 0.741 0.245 0.514
12 0.652 0.339 0.340

Each line gives the elements on the shared sites in that order, the space group before relaxing if it isn't P1, the number of arrangements that symmetry makes the same as this one, the relaxed volume in Å³/atom, and the energy in meV per atom above the lowest state of LiInAgAuI6 that the search found. These are the 100 lowest of the 2120, in no order.

Ag Ag Li Li Au Au Ag Ag Li Li Au Au, ×1, 36.36, +3.3
Ag Li Au Ag Au Au Li Li Ag Li Au Ag, ×2, 36.24, +10.0
Ag Li Ag Ag Au Au Ag Li Li Li Au Au, ×2, 36.30, +2.3
Li Ag Ag Li Au Au Li Ag Ag Li Au Au, ×1, 36.04, 0.0
Li Li Ag Au Au Au Li Ag Ag Ag Au Li, ×2, 36.18, +10.5, left the framework
Li Li Ag Li Au Au Ag Li Au Ag Ag Au, ×2, 36.22, +10.8, left the framework
Li Li Ag Li Au Au Ag Ag Ag Li Au Au, ×2, 36.16, +1.1
Ag Ag Ag Ag Au Au Li Li Li Li Au Au, ×2, 36.22, +1.9
Ag Li Au Li Au Au Li Li Ag Ag Au Ag, ×2, 36.21, +10.5
Ag Li Ag Li Au Au Ag Li Li Ag Au Au, ×2, 36.35, +2.6
Li Ag Ag Ag Li Au Li Au Ag Li Au Au, ×2, 36.12, +10.7, left the framework
Li Au Ag Li Li Au Ag Ag Ag Li Au Au, ×2, 36.21, +11.0, left the framework
Li Ag Ag Li Au Ag Li Li Au Ag Au Au, ×2, 36.17, +9.6
Ag Ag Ag Li Au Au Li Li Li Ag Au Au, ×2, 36.28, +2.3
Li Li Au Li Au Ag Li Ag Ag Ag Au Au, ×2, 36.11, +10.8
Ag Ag Au Ag Au Li Ag Li Au Li Li Au, ×2, 36.44, +9.1, left the framework
Li Ag Ag Au Au Ag Li Li Ag Li Au Au, ×2, 36.03, +10.8
Ag Ag Ag Li Au Au Li Ag Li Li Au Au, ×2, 36.22, +1.9
Ag Li Au Ag Au Ag Li Ag Li Li Au Au, ×2, 36.22, +10.9, left the framework
Li Li Au Ag Au Au Li Li Ag Ag Ag Au, ×2, 36.10, +9.5
Li Au Ag Li Ag Au Li Li Ag Ag Au Au, ×2, 36.05, +9.7
Li Li Ag Li Au Ag Ag Ag Au Li Au Au, ×2, 36.24, +10.2
Li Li Ag Li Au Au Ag Li Ag Ag Au Au, ×2, 36.18, +1.1
Li Ag Au Li Au Au Ag Li Ag Li Ag Au, ×2, 36.21, +10.8
Li Ag Ag Au Au Au Li Li Li Ag Au Ag, ×2, 36.19, +10.8, left the framework
Ag Li Ag Li Ag Au Ag Li Au Li Au Au, ×2, 36.32, +10.9
Li Ag Ag Li Au Au Li Li Ag Ag Au Au, ×2, 36.07, +0.4
Li Li Ag Ag Au Au Li Ag Ag Au Au Li, ×2, 36.01, +10.9, left the framework
Ag Ag Au Li Li Au Ag Li Au Ag Au Li, ×2, 36.38, +10.0, left the framework
Li Ag Li Ag Au Au Li Ag Li Ag Au Au, C2, ×1, 36.21, +3.0
Li Ag Au Li Au Au Li Li Ag Ag Au Ag, ×2, 36.12, +9.8
Li Ag Ag Li Au Au Ag Li Li Ag Au Au, ×2, 36.27, +2.4
Li Ag Li Ag Au Au Li Li Au Ag Au Ag, ×2, 36.13, +10.7, left the framework
Li Li Ag Ag Ag Au Li Ag Au Li Au Au, ×2, 36.11, +10.1
Ag Ag Li Li Au Au Li Li Ag Ag Au Au, ×2, 36.23, +2.0
Li Li Au Ag Au Au Ag Li Ag Li Au Ag, ×2, 36.23, +9.8
Ag Li Ag Ag Au Ag Li Li Au Li Au Au, ×2, 36.19, +10.4
Li Li Ag Li Ag Au Li Ag Au Ag Au Au, ×2, 36.13, +10.5
Li Ag Au Ag Au Au Li Li Ag Li Au Ag, ×2, 36.14, +9.5
Ag Li Ag Li Au Au Li Li Ag Ag Au Au, ×2, 36.19, +1.2
Li Ag Ag Ag Au Au Li Au Ag Li Li Au, ×2, 36.10, +9.8, left the framework
Li Li Ag Ag Au Au Li Ag Li Ag Au Au, ×2, 36.11, +1.4
Li Ag Ag Li Ag Au Ag Li Au Li Au Au, ×2, 36.24, +9.9
Li Li Ag Au Au Au Li Ag Ag Li Au Ag, ×2, 36.12, +10.8
Ag Ag Li Li Au Au Li Ag Ag Li Au Au, ×2, 36.22, +2.0
Li Li Ag Ag Au Au Li Li Ag Au Au Ag, ×2, 36.01, +10.5
Ag Li Li Li Au Au Ag Ag Ag Li Au Au, ×2, 36.34, +2.6
Ag Li Ag Li Au Ag Li Ag Au Li Au Au, ×2, 36.23, +10.1
Li Li Ag Au Au Li Li Ag Ag Ag Au Au, ×2, 36.00, +10.4
Ag Ag Ag Li Au Ag Li Li Au Li Au Au, ×2, 36.24, +10.1
Ag Ag Li Li Au Au Ag Li Ag Li Au Au, ×2, 36.31, +2.4
Li Au Ag Ag Au Au Li Li Ag Ag Li Au, ×2, 36.00, +10.6
Li Li Au Ag Ag Au Li Li Ag Ag Au Au, ×2, 36.09, +10.5
Li Li Ag Li Ag Au Ag Ag Au Li Au Au, ×2, 36.25, +10.8
Li Ag Ag Ag Au Au Li Li Li Ag Au Au, ×2, 36.14, +1.5
Ag Ag Ag Li Au Au Li Li Au Li Ag Au, ×2, 36.17, +10.9
Li Ag Li Li Au Au Ag Ag Li Ag Au Au, ×2, 36.30, +3.3
Li Au Ag Ag Au Au Li Li Ag Li Ag Au, ×2, 36.02, +10.9
Li Li Ag Ag Au Au Ag Li Li Ag Au Au, ×2, 36.21, +1.9
Li Ag Ag Li Au Au Li Li Ag Au Au Ag, ×2, 36.01, +10.7
Li Li Ag Ag Au Au Li Au Ag Ag Li Au, ×2, 36.05, +10.5
Li Ag Ag Ag Au Au Li Ag Li Li Au Au, ×2, 36.13, +1.4
Li Li Au Ag Au Au Li Ag Li Ag Ag Au, ×2, 36.22, +10.7
Ag Li Ag Li Au Au Ag Li Ag Li Au Au, C2, ×1, 36.30, +1.9
Li Li Ag Li Ag Au Ag Li Au Ag Au Au, ×2, 36.23, +10.6
Li Ag Ag Li Au Au Li Li Au Ag Au Ag, ×2, 36.09, +9.8
Li Ag Li Ag Au Au Ag Li Li Ag Au Au, ×2, 36.30, +3.3
Ag Li Li Li Au Au Li Ag Ag Ag Au Au, ×2, 36.24, +2.1
Li Au Ag Li Au Au Li Ag Ag Li Ag Au, ×2, 35.99, +10.6
Li Li Au Ag Ag Au Li Ag Ag Li Au Au, ×2, 36.14, +10.1
Li Li Ag Li Au Au Ag Ag Li Ag Au Au, ×2, 36.26, +2.2
Li Li Ag Ag Ag Au Ag Li Au Li Au Au, ×2, 36.23, +10.3
Ag Li Li Li Au Au Ag Ag Li Ag Au Au, ×2, 36.38, +3.4
Li Ag Ag Ag Au Au Li Au Li Li Ag Au, ×2, 36.20, +10.5
Li Li Ag Li Au Au Li Ag Ag Ag Au Au, ×2, 36.05, +0.4
Li Ag Ag Au Au Au Li Ag Ag Li Au Li, ×2, 36.07, +10.7, left the framework
Li Ag Au Ag Au Au Li Ag Ag Li Li Au, ×2, 36.23, +10.9
Li Ag Li Li Au Ag Li Ag Au Ag Au Au, ×2, 36.22, +10.7
Ag Ag Li Li Au Au Li Ag Li Ag Au Au, ×2, 36.31, +3.3
Li Ag Au Ag Ag Au Li Ag Li Li Au Au, ×2, 36.16, +10.9
Li Li Au Li Au Au Ag Ag Ag Li Ag Au, ×2, 36.21, +9.9
Ag Li Ag Ag Au Au Li Li Li Ag Au Au, ×2, 36.21, +1.9
Li Li Ag Ag Au Ag Li Li Au Ag Au Au, ×2, 36.12, +9.3
Li Ag Ag Li Au Ag Ag Li Au Li Au Au, ×2, 36.25, +10.2
Li Au Li Ag Ag Au Li Li Ag Ag Au Au, ×2, 36.17, +10.6, left the framework
Ag Li Li Ag Au Au Ag Ag Li Li Au Au, ×2, 36.38, +3.4
Ag Li Au Li Au Au Ag Li Ag Li Au Ag, ×2, 36.31, +10.7
Li Ag Au Li Au Ag Li Ag Ag Li Au Au, ×2, 36.06, +10.6
Ag Ag Li Ag Au Au Li Li Li Ag Au Au, ×2, 36.30, +3.2
Ag Li Ag Li Au Au Li Ag Li Ag Au Au, ×2, 36.24, +2.2
Ag Li Ag Ag Ag Au Li Li Au Li Au Au, ×2, 36.21, +10.2
Ag Li Li Ag Au Au Ag Li Li Ag Au Au, ×1, 36.36, +3.3
Li Li Ag Ag Au Au Li Li Ag Ag Au Au, ×1, 36.04, 0.0
Li Ag Ag Li Au Au Ag Li Ag Li Au Au, ×2, 36.18, +1.1
Li Ag Li Ag Au Ag Li Li Ag Au Au Au, ×2, 36.22, +10.7
Ag Li Ag Ag Au Au Li Ag Li Li Au Au, ×2, 36.22, +1.9
Li Li Au Ag Au Ag Ag Li Ag Li Au Au, ×2, 36.16, +10.9, left the framework
Ag Li Ag Li Ag Au Li Li Au Ag Au Au, ×2, 36.23, +10.5
Li Ag Li Ag Au Au Li Ag Ag Li Au Au, ×2, 36.14, +1.7
Li Li Ag Li Au Au Li Ag Au Ag Ag Au, ×2, 36.12, +10.3, left the framework

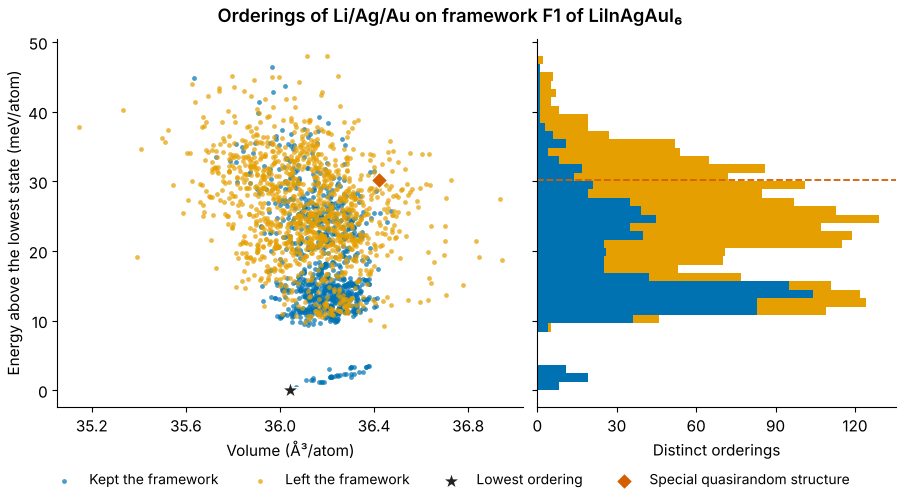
A sample of 2,120 orderings of Li/Ag/Au in the 40-atom cell of framework F1, weighted towards low energies, lies from 0.0 to +48.0 meV/atom once relaxed. The special quasirandom structure lies at +30.2. In 1,230 the atoms left the framework.
